# The statistical mechanics of Fe2CN2O

The nominal charges in Fe2CN2O are Fe +2, C +4, N -3 and O -2. This works out the orderings within each of its polymorphs, which polymorph is lowest at each temperature, and whether it would split into other compounds. These energies come from a learned interatomic potential, not from DFT, and are for static structures at zero pressure. Heights are in meV per atom above the lowest state that the search found. A structure is given by its space group, its conventional cell in Å and degrees, and one atom of each site, with its Wyckoff position and fractional coordinates. Wave vectors and meshes refer to the primitive cell that was calculated, which isn't always the one printed. An atom's neighbours are those within 1.2 times the distance of its nearest, with each distance scaled by the two atoms' covalent radii, and any within the sum of those radii.

## Exchanges

The energy in eV to exchange two atoms and relax, from the cheapest to the dearest exchange tried:
In S1, in a cell of 48 atoms: C with Fe, 2.07 to 7.40; N with O, 1.27 to 1.68.
In S2, in a cell of 48 atoms: C with Fe, 1.99 to 5.32; N with O, 1.37 to 1.61.
In S3, in a cell of 48 atoms: C with Fe, 2.12 to 4.34; N with O, 1.10 to 1.59.
In S4, in a cell of 48 atoms: C with Fe, 1.74 to 5.85; N with O, 1.07 to 1.53.
In S5, in a cell of 48 atoms: C with Fe, 1.76 to 5.18; N with O, 1.11 to 1.48.
In S6, in a cell of 48 atoms: C with Fe, 2.09 to 5.83; N with O, 1.06 to 1.46.
In S7, in a cell of 48 atoms: C with Fe, 2.15 to 5.78; N with O, 1.08 to 1.48.
In S8, in a cell of 48 atoms: C with Fe, 2.96 to 4.87; N with O, 1.08 to 1.42.
In S9, in a cell of 48 atoms: C with Fe, 2.16 to 4.38; N with O, 1.28 to 1.44.
In S10, in a cell of 48 atoms: C with Fe, 2.04 to 4.32; N with O, 1.21 to 1.57.
In S11, in a cell of 36 atoms: C with Fe, 2.92 to 7.43; N with O, 1.22 to 1.33.
In S12, in a cell of 48 atoms: C with Fe, 2.10 to 4.25; N with O, 1.27 to 1.74.

## Competing phases

73 phases of these elements were relaxed in the same potential. They are known or predicted structures, some with an element swapped. The lowest mixture of them with the composition Fe2CN2O, by shares of the atoms, with formation energies in eV per atom:
0.2917 of Fe3O4 (Fd-3m), -1.6688
0.1667 of C (P63/mmc), 0.0000
0.2778 of Fe3N (P6322), -0.0218
0.2639 of N2 (Pa-3), 0.0000
The mixture's formation energy is -0.4928 and that of the lowest state of Fe2CN2O is -0.3648 eV per atom, so the crystal lies 128.0 meV/atom above the mixture at 0 K, without zero-point energy. At 0 K in this potential, Fe2CN2O is unstable against decomposition into Fe3O4, C, Fe3N and N2. A competing phase that the list lacks would raise that height.

Other phases, with the space group that each started in, its formation energy in eV per atom and its height in meV per atom above that mixture's plane:
C (R-3m) 0.000, 0
N2 (P42/mnm) 0.000, 0
Fe4N (Pm-3m) -0.023, 0
N2 (R-3c) 0.002, +2
C (Fmmm) 0.002, +2
Fe3N (P312) -0.019, +2
Fe8N3 (C2) -0.008, +13
Fe8N (I4/mmm) -0.012, +14
Fe12N5 (P-31m) 0.001, +21
C3N (Cmmm) 0.023, +23
Fe (Im-3m) 0.000, +29
Fe (I4/mmm) 0.000, +29
Fe (Fmmm) 0.000, +29
Fe2O3 (R-3c) -1.718, +33
Fe2N (Pbcn) 0.015, +35
Fe2N (P-31m) 0.017, +36
Fe2O3 (Ia-3) -1.697, +54
Fe4O5 (Cmcm) -1.560, +64
Fe2O3 (Pbcn) -1.668, +83
FeN (F-43m) 0.068, +83
Fe38O39 (P-1) -1.394, +88
FeO (Fm-3m) -1.376, +88
Fe17O18 (P-1) -1.411, +94
Fe9O10 (P-1) -1.440, +100
Fe10O11 (P-1) -1.430, +103
Fe10O11 (P-1) -1.427, +105
Fe10O11 (P-1) -1.423, +109
Fe8O9 (P-1) -1.438, +110
FeN (P63/mmc) 0.101, +116
Fe5O7 (C2/m) -1.586, +117
Fe7O8 (Fm-3m) -1.431, +128
FeO (P42/mmc) -1.326, +138
Fe13O19 (C2/m) -1.572, +161
FeCO3 (R-3c) -1.577, +168
Fe (Fm-3m) 0.152, +181
FeNO (C2/m) -0.789, +187
Fe5O8 (P4332) -1.569, +226
Fe5O8 (C2/m) -1.525, +270
Fe5O8 (R-3m) -1.522, +273
Fe5O8 (F-43m) -1.465, +330
Fe2CO5 (P21/c) -1.477, +342
CO2 (Pa-3) -1.439, +494
CO2 (Cmce) -1.430, +502
CO2 (P42/mnm) -1.430, +503
FeC2O6 (R-3) -1.228, +708
FeO2 (Pnma) -1.205, +737
FeO2 (Pm) -1.194, +748
FeO2 (I4/m) -1.193, +749
FeO2 (P-3m1) -1.141, +801
Fe8O17 (P1) -1.122, +858
Fe2NO8 (Pc) -0.429, +1684
FeN5O14 (C2) -0.289, +1742
NO2 (Im-3) -0.049, +1884
NO2 (P21/c) -0.046, +1887
NO2 (Im-3) -0.014, +1918
N2O5 (P63/mmc) -0.056, +2015
NO4 (Pna21) 0.055, +2374
O2 (C2/m) 0.000, +2899
O2 (P41212) 0.003, +2902

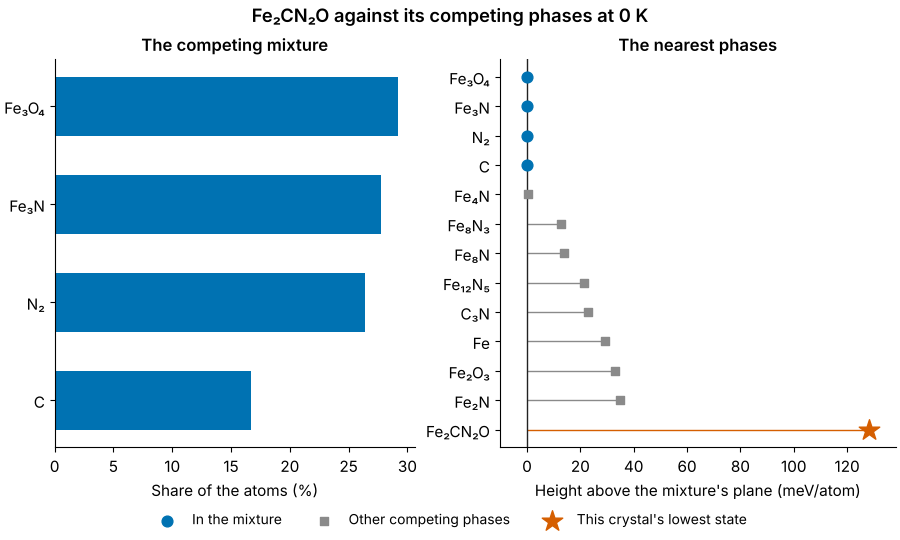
At 0 K the lowest state of Fe2CN2O lies 128.0 meV/atom above the lowest mixture of the competing phases that were tried, which by shares of the atoms is 29% Fe3O4, 28% Fe3N, 26% N2 and 17% C. On the right, the lowest form of each nearby phase is set against a plane through the mixture's energies.

## The polymorphs against temperature

A polymorph is one ordered structure, or one framework with all its orderings, and states of nearly the same structure count as one. Its free energy is its static energy, with the free energy of its own orderings if it has any, plus harmonic vibrations, which for a framework are interpolated between those of up to three orderings. The symmetry copies of a framework's lowest ordering don't count as entropy in it. Polymorphs don't mix: at each temperature the crystal takes the one of lowest free energy. The harmonic estimate flatters floppy frameworks, above all when hot, and knows nothing of melting. Orderings are worked out for only a few frameworks at most, so any other polymorph has no entropy of mixing, and its free energy is an upper bound.

Would Fe2CN2O split into other compounds? At each temperature in K, its lowest polymorph, that polymorph's free energy in meV per atom above the products', so that it splits where this is positive, and the reaction:
0 (static): S1, +128.0; 12 Fe2CN2O → 3 Fe3O4 + 12 C + 5 Fe3N + 19 N (as solid N2)
100: S3, +141.0; 32 Fe2CN2O → 10 Fe4N + 8 Fe3O4 + 32 C + 27 N2 (gas)
200: S3, +163.3; 32 Fe2CN2O → 10 Fe4N + 8 Fe3O4 + 32 C + 27 N2 (gas)
300: S9, +188.0; 4 Fe2CN2O → Fe3O4 + 5 Fe + 4 C + 4 N2 (gas)
450: S48, +224.3; 4 Fe2CN2O → Fe3O4 + 5 Fe + 4 C + 4 N2 (gas)
600: S48, +259.2; 4 Fe2CN2O → Fe3O4 + 5 Fe + 4 C + 4 N2 (gas)
750: S48, +293.4; 4 Fe2CN2O → Fe3O4 + 5 Fe + 4 C + 4 N2 (gas)
900: S48, +326.8; 4 Fe2CN2O → Fe3O4 + 5 Fe + 4 C + 4 N2 (gas)

In this potential, at 100 and 200 K Fe2CN2O is unstable, and would split into C, Fe3O4, Fe4N and N2 gas; at 300, 450, 600, 750 and 900 K it is unstable, and would split into C, Fe, Fe3O4 and N2 gas. The products are the lowest mixture of the competing phases at each temperature, as ordered harmonic solids or ideal gases at 1 bar. There are no liquids, so a temperature at which a gas appears is rough. They form no solid solutions, which flatters a hot crystal. Nothing here says how fast it would split. N2 had over 1% of imaginary modes in a small supercell, which were counted as real, so the products' free energy is rough.

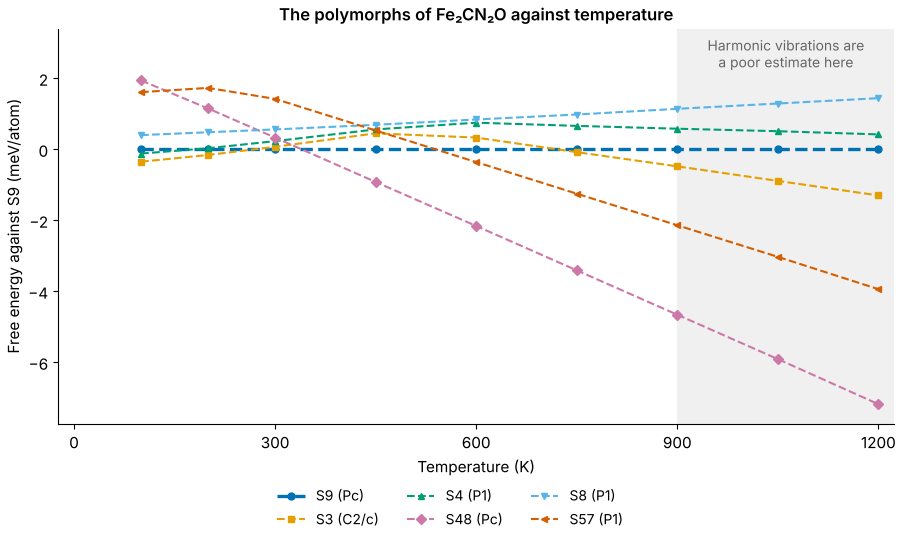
The free energies of the 6 polymorphs that come nearest to the lowest at some temperature up to 900 K, each with harmonic vibrations and any orderings of its own. The lowest is S3 from 100 to 200 K, S9 at 300 K and S48 from 450 to 900 K. The next is S3 at 300 K, 0.1 meV/atom higher, and S57 at 900 K, 2.5 meV/atom higher. Dashed lines are rough: S9, S3, S4, S48, S8 and S57 owe much to soft modes, where the harmonic estimate is poor.

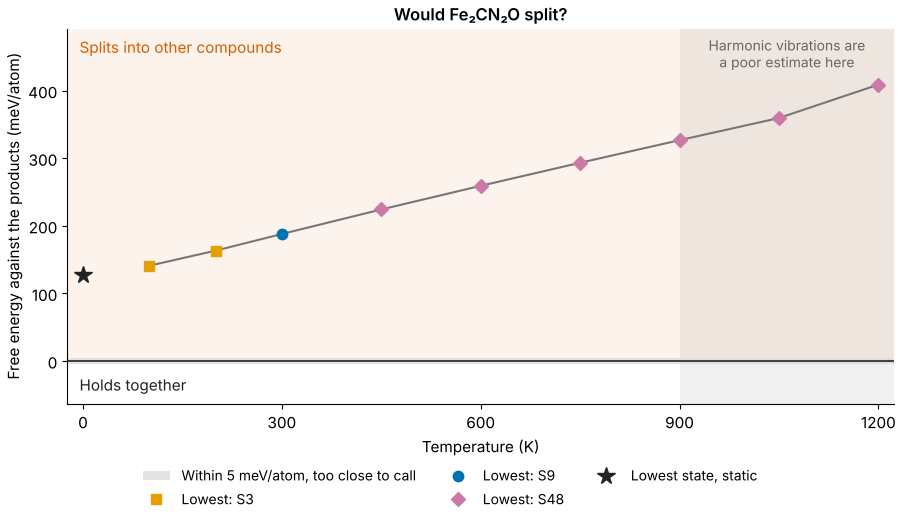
The free energy of the lowest polymorph against the lowest products at each temperature, in the learned potential with harmonic vibrations on both sides. It lies at +188.0 meV/atom at 300 K and +326.8 at 900 K. S9, S3 and S48 owe much to soft modes, where the harmonic estimate is poor. The products are C, Fe, Fe3O4 and N2 gas at 300 K, and the same at 900 K. By 1200 K they are C, Fe, CO2 gas and N2 gas. They form no solid solutions, and nothing is allowed to melt.
